# The orderings of YScAl16Hg2O28 on framework F3

The nominal charges in YScAl16Hg2O28 are Y +3, Sc +3, Al +3, Hg +1 and O -2. This lists ways in which its elements can be arranged on one framework, each relaxed, atoms and cell together. These energies come from a learned interatomic potential, not from DFT, and are for static structures at zero pressure.

Framework F3 was taken from state S4. In its cell of 48 atoms, Sc, Y and Hg share sites, which gives 12 arrangements. With the shared sites taken as alike it has space group P1, and 1 symmetry operations map the cell on itself. Symmetry leaves 12 distinct ones, and all were relaxed. In 6 the atoms left the framework as they relaxed.

The mean cell, in Å and degrees: a 7.282, b 7.347, c 9.860, α 78.1, β 86.6, γ 82.3
Its other atoms, in fractional coordinates:
Al 0.827 0.968 0.058
Al 0.444 0.108 0.021
Al 0.951 0.661 0.829
Al 0.339 0.543 0.795
Al 0.574 0.724 0.035
Al 0.200 0.845 0.067
Al 0.710 0.420 0.788
Al 0.083 0.284 0.830
Al 0.297 0.454 0.075
Al 0.928 0.567 0.235
Al 0.451 0.225 0.628
Al 0.813 0.036 0.789
Al 0.060 0.147 0.231
Al 0.712 0.353 0.060
Al 0.220 0.917 0.796
Al 0.596 0.826 0.630
O 0.489 0.273 0.138
O 0.677 0.869 0.460
O 0.783 0.817 0.923
O 0.002 0.891 0.711
O 0.603 0.913 0.130
O 0.121 0.521 0.719
O 0.170 0.674 0.922
O 0.250 0.029 0.155
O 0.362 0.646 0.135
O 0.546 0.534 0.925
O 0.392 0.240 0.460
O 0.389 0.921 0.935
O 0.771 0.650 0.701
O 0.893 0.423 0.919
O 0.988 0.790 0.159
O 0.945 0.537 0.414
O 0.281 0.318 0.934
O 0.507 0.412 0.696
O 0.103 0.388 0.190
O 0.885 0.264 0.712
O 0.674 0.172 0.925
O 0.731 0.538 0.149
O 0.053 0.052 0.407
O 0.037 0.035 0.929
O 0.240 0.158 0.713
O 0.848 0.150 0.157
O 0.377 0.778 0.698
O 0.625 0.038 0.680
The shared sites:
1 0.511 0.057 0.322
2 0.060 0.269 0.517
3 0.983 0.770 0.511
4 0.369 0.645 0.398

Each line gives the elements on the shared sites in that order, the space group before relaxing if it isn't P1, the number of arrangements that symmetry makes the same as this one, the relaxed volume in Å³/atom, and the energy in meV per atom above the lowest state of YScAl16Hg2O28 that the search found. 

Hg Y Sc Hg, ×1, 10.71, +16.3
Sc Hg Hg Y, ×1, 10.69, +11.5, left the framework
Hg Sc Y Hg, ×1, 10.69, +4.0
Y Hg Sc Hg, ×1, 10.63, +19.9
Y Sc Hg Hg, ×1, 10.61, +8.7
Y Hg Hg Sc, ×1, 10.73, +18.7, left the framework
Hg Y Hg Sc, ×1, 10.54, +16.6, left the framework
Hg Hg Y Sc, ×1, 10.76, +19.2, left the framework
Sc Y Hg Hg, ×1, 10.61, +8.2
Hg Hg Sc Y, ×1, 10.58, +20.6, left the framework
Hg Sc Hg Y, ×1, 10.59, +13.7, left the framework
Sc Hg Y Hg, ×1, 10.63, +12.9

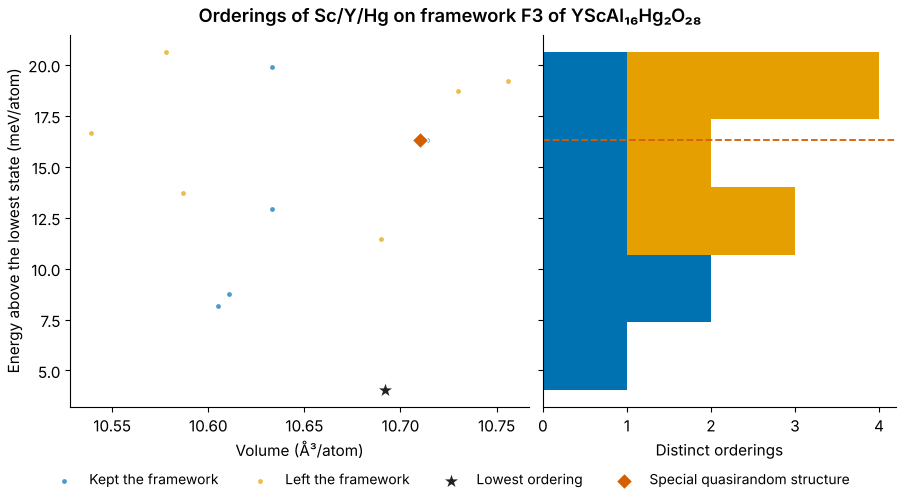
The 12 distinct orderings of Sc/Y/Hg in the 48-atom cell of framework F3 lie from +4.0 to +20.6 meV/atom once relaxed. The special quasirandom structure lies at +16.3. The mean over all arrangements is +14.2. In 6 the atoms left the framework.
